# The orderings of Ba5MgZnFeAgBr18 on framework F2

The nominal charges in Ba5MgZnFeAgBr18 are Ba +2, Mg +2, Zn +2, Fe +2, Ag +2 and Br -1. This lists ways in which its elements can be arranged on one framework, each relaxed, atoms and cell together. These energies come from a learned interatomic potential, not from DFT, and are for static structures at zero pressure.

Framework F2 was taken from state S11. In its cell of 54 atoms, Mg, Fe, Zn and Ag share sites, which gives 2520 arrangements. With the shared sites taken as alike it has space group P1, and 1 symmetry operations map the cell on itself. 651 distinct ones were relaxed. A lattice cluster expansion proposed most of them, by importance sampling, but every energy is the potential's own. In 252 the atoms left the framework as they relaxed.

The mean cell, in Å and degrees: a 12.524, b 13.193, c 13.288, α 91.0, β 116.4, γ 116.9
Its other atoms, in fractional coordinates:
Ba 0.910 0.062 0.914
Ba 0.039 0.451 0.915
Ba 0.744 0.616 0.694
Ba 0.543 0.200 0.791
Ba 0.220 0.368 0.652
Ba 0.379 0.290 0.358
Ba 0.745 0.143 0.209
Ba 0.560 0.679 0.267
Ba 0.237 0.882 0.150
Ba 0.375 0.790 0.869
Br 0.104 0.305 0.358
Br 0.897 0.804 0.949
Br 0.200 0.853 0.638
Br 0.183 0.322 0.109
Br 0.103 0.260 0.821
Br 0.769 0.201 0.718
Br 0.791 0.478 0.892
Br 0.465 0.366 0.914
Br 0.711 0.395 0.541
Br 0.457 0.364 0.624
Br 0.874 0.439 0.289
Br 0.548 0.932 0.741
Br 0.470 0.060 0.964
Br 0.214 0.084 0.998
Br 0.403 0.081 0.510
Br 0.194 0.112 0.653
Br 0.512 0.637 0.784
Br 0.095 0.034 0.213
Br 0.104 0.722 0.890
Br 0.866 0.195 0.489
Br 0.532 0.416 0.212
Br 0.842 0.679 0.483
Br 0.123 0.781 0.330
Br 0.759 0.666 0.157
Br 0.875 0.937 0.377
Br 0.521 0.898 0.442
Br 0.719 0.918 0.039
Br 0.495 0.873 0.158
Br 0.869 0.897 0.677
Br 0.837 0.237 0.017
Br 0.481 0.565 0.445
Br 0.268 0.637 0.520
Br 0.368 0.576 0.990
Br 0.197 0.602 0.188
Br 0.515 0.142 0.290
Br 0.094 0.524 0.687
The shared sites:
1 0.124 0.498 0.321
2 0.648 0.133 0.499
3 0.324 0.308 0.011
4 0.899 0.496 0.485
5 0.011 0.906 0.591
6 0.976 0.872 0.286
7 0.699 0.727 0.982
8 0.364 0.865 0.528

Each line gives the elements on the shared sites in that order, the space group before relaxing if it isn't P1, the number of arrangements that symmetry makes the same as this one, the relaxed volume in Å³/atom, and the energy in meV per atom above the lowest state of Ba5MgZnFeAgBr18 that the search found. These are the 100 lowest of the 651, in no order.

Zn Fe Fe Ag Zn Ag Mg Mg, ×1, 31.07, +8.9
Zn Mg Mg Ag Zn Ag Fe Fe, ×1, 31.21, +9.9, left the framework
Mg Zn Fe Ag Zn Ag Mg Fe, ×1, 31.26, +10.0
Mg Ag Fe Zn Mg Ag Zn Fe, ×1, 31.14, +12.5
Ag Mg Fe Zn Zn Mg Ag Fe, ×1, 30.94, +9.0, left the framework
Zn Zn Fe Ag Fe Mg Ag Mg, ×1, 30.84, +6.9, left the framework
Mg Mg Fe Ag Ag Zn Zn Fe, ×1, 31.07, +10.6
Fe Mg Fe Ag Zn Ag Zn Mg, ×1, 31.23, +8.4
Zn Mg Fe Ag Fe Mg Zn Ag, ×1, 31.46, +11.1
Zn Fe Mg Ag Fe Mg Ag Zn, ×1, 31.08, +12.5, left the framework
Ag Mg Fe Zn Zn Ag Mg Fe, ×1, 31.23, +12.0
Mg Mg Fe Ag Zn Fe Ag Zn, ×1, 31.24, +8.5, left the framework
Ag Mg Fe Fe Zn Ag Zn Mg, ×1, 31.38, +10.6
Zn Zn Fe Ag Fe Ag Mg Mg, ×1, 31.12, +11.8
Mg Mg Fe Zn Ag Ag Zn Fe, ×1, 31.13, +9.1, left the framework
Zn Fe Mg Ag Mg Ag Zn Fe, ×1, 31.20, +9.8
Zn Ag Fe Mg Mg Zn Ag Fe, ×1, 31.09, +11.7, left the framework
Fe Zn Fe Ag Mg Ag Zn Mg, ×1, 31.35, +10.8
Zn Fe Fe Zn Mg Mg Ag Ag, ×1, 31.13, +11.7, left the framework
Zn Fe Fe Ag Zn Mg Ag Mg, ×1, 30.79, +8.1, left the framework
Mg Mg Fe Ag Fe Ag Zn Zn, ×1, 31.18, +6.1
Fe Zn Mg Ag Zn Mg Ag Fe, ×1, 31.37, +11.6, left the framework
Zn Mg Fe Ag Fe Zn Mg Ag, ×1, 31.57, +11.1
Ag Mg Fe Ag Zn Mg Zn Fe, ×1, 31.06, +10.2
Mg Zn Fe Ag Zn Mg Ag Fe, ×1, 30.91, +8.6, left the framework
Fe Mg Mg Ag Fe Ag Zn Zn, ×1, 31.76, +8.7
Zn Mg Mg Ag Zn Fe Ag Fe, ×1, 31.40, +11.6, left the framework
Mg Mg Fe Ag Fe Zn Ag Zn, ×1, 31.23, +12.1, left the framework
Ag Zn Fe Zn Mg Mg Ag Fe, ×1, 30.86, +8.8, left the framework
Mg Fe Fe Ag Mg Ag Zn Zn, ×1, 31.12, +9.8
Zn Mg Mg Ag Fe Ag Zn Fe, ×1, 31.28, +9.3
Zn Fe Mg Ag Mg Zn Ag Fe, ×1, 31.05, +8.5, left the framework
Zn Fe Mg Mg Zn Fe Ag Ag, ×1, 31.07, +11.4, left the framework
Zn Ag Fe Mg Mg Ag Zn Fe, ×1, 31.23, +9.8
Mg Fe Fe Ag Mg Zn Zn Ag, ×1, 31.17, +10.3
Zn Fe Fe Mg Mg Ag Zn Ag, ×1, 31.25, +12.5
Mg Fe Mg Ag Fe Ag Zn Zn, ×1, 31.27, +11.7
Zn Mg Fe Ag Mg Ag Zn Fe, ×1, 31.02, +4.3
Ag Mg Fe Ag Fe Zn Zn Mg, ×1, 31.07, +9.5
Mg Zn Fe Ag Fe Zn Ag Mg, ×1, 31.02, +11.9, left the framework
Ag Mg Fe Zn Zn Ag Fe Mg, ×1, 31.23, +10.5
Zn Mg Fe Ag Mg Zn Ag Fe, ×1, 30.90, +4.6, left the framework
Mg Zn Fe Ag Fe Ag Zn Mg, ×1, 31.08, +8.0
Ag Zn Fe Mg Mg Ag Zn Fe, ×1, 31.13, +10.2
Ag Fe Fe Ag Mg Zn Zn Mg, ×1, 31.01, +9.3
Zn Mg Fe Ag Ag Mg Zn Fe, ×1, 31.05, +11.3
Zn Mg Fe Ag Fe Ag Mg Zn, ×1, 31.23, +8.9
Mg Mg Fe Ag Fe Zn Zn Ag, ×1, 31.36, +9.6
Zn Ag Fe Zn Mg Mg Ag Fe, ×1, 31.00, +12.2, left the framework
Mg Fe Fe Ag Zn Zn Ag Mg, ×1, 30.98, +11.7, left the framework
Ag Mg Fe Mg Zn Ag Zn Fe, ×1, 31.18, +9.8
Ag Fe Fe Zn Mg Ag Zn Mg, ×1, 31.08, +8.6
Mg Zn Fe Ag Zn Ag Fe Mg, ×1, 31.13, +12.7, left the framework
Mg Zn Mg Ag Fe Fe Ag Zn, ×1, 31.08, +11.4, left the framework
Zn Fe Fe Ag Mg Mg Ag Zn, ×1, 30.81, +10.6, left the framework
Mg Fe Fe Ag Zn Ag Zn Mg, ×1, 31.04, +6.1
Zn Mg Fe Ag Fe Mg Ag Zn, ×1, 30.82, +9.4, left the framework
Ag Mg Fe Zn Fe Ag Zn Mg, ×1, 31.13, +7.7
Zn Mg Fe Zn Ag Mg Ag Fe, ×1, 31.04, +10.2, left the framework
Ag Mg Fe Zn Zn Fe Ag Mg, ×1, 30.80, +12.5, left the framework
Zn Fe Fe Ag Mg Zn Ag Mg, ×1, 30.97, +7.2, left the framework
Zn Zn Fe Ag Mg Ag Fe Mg, ×1, 31.13, +10.5
Ag Mg Fe Zn Fe Mg Ag Zn, ×1, 31.23, +11.8, left the framework
Mg Zn Fe Ag Mg Zn Ag Fe, ×1, 30.91, +9.9, left the framework
Ag Mg Fe Ag Mg Zn Zn Fe, ×1, 31.05, +8.4
Zn Mg Fe Ag Fe Ag Zn Mg, ×1, 31.08, +2.7
Zn Mg Mg Ag Fe Ag Fe Zn, ×1, 31.37, +12.1, left the framework
Zn Mg Fe Ag Zn Fe Ag Mg, ×1, 30.80, +8.2, left the framework
Zn Fe Mg Ag Zn Mg Ag Fe, ×1, 31.03, +10.2, left the framework
Zn Fe Fe Ag Mg Ag Zn Mg, ×1, 31.02, +3.8
Mg Zn Fe Ag Mg Ag Zn Fe, ×1, 31.17, +8.6
Zn Mg Fe Ag Fe Zn Ag Mg, ×1, 30.99, +7.4, left the framework
Ag Mg Fe Zn Mg Zn Ag Fe, ×1, 31.15, +12.5
Mg Mg Fe Ag Zn Ag Zn Fe, ×1, 31.11, +2.9
Fe Mg Mg Ag Zn Ag Zn Fe, ×1, 31.46, +9.5
Zn Zn Fe Ag Mg Fe Ag Mg, ×1, 30.76, +8.7, left the framework
Zn Zn Mg Ag Fe Mg Ag Fe, ×1, 31.07, +8.7, left the framework
Ag Mg Fe Zn Mg Ag Zn Fe, ×1, 31.06, +6.1
Mg Mg Fe Ag Zn Zn Ag Fe, ×1, 31.03, +9.4, left the framework
Zn Mg Mg Ag Fe Fe Ag Zn, ×1, 31.04, +9.4, left the framework
Ag Fe Fe Mg Zn Ag Zn Mg, ×1, 31.19, +11.7
Zn Fe Mg Ag Zn Ag Mg Fe, ×1, 31.13, +11.1
Zn Mg Fe Ag Zn Ag Fe Mg, ×1, 31.14, +7.8
Ag Mg Mg Zn Zn Fe Ag Fe, ×1, 31.65, +10.4, left the framework
Zn Zn Fe Ag Mg Mg Ag Fe, ×1, 30.84, +8.1, left the framework
Zn Mg Fe Ag Mg Fe Ag Zn, ×1, 31.16, +8.3, left the framework
Ag Mg Mg Zn Fe Ag Zn Fe, ×1, 31.33, +11.5
Mg Fe Mg Ag Zn Ag Zn Fe, ×1, 31.15, +8.9
Zn Mg Fe Ag Zn Ag Mg Fe, ×1, 31.14, +5.5
Ag Fe Mg Zn Mg Ag Zn Fe, ×1, 31.19, +12.6
Ag Fe Fe Zn Zn Mg Ag Mg, ×1, 31.00, +10.4, left the framework
Ag Mg Fe Mg Fe Ag Zn Zn, ×1, 31.26, +10.7
Zn Fe Mg Ag Zn Fe Ag Mg, ×1, 30.86, +12.8, left the framework
Ag Zn Fe Mg Zn Mg Ag Fe, ×1, 30.90, +12.8, left the framework
Zn Fe Mg Ag Fe Ag Zn Mg, ×1, 31.20, +9.0
Zn Zn Fe Ag Mg Ag Mg Fe, ×1, 31.27, +11.6
Zn Fe Mg Ag Fe Zn Ag Mg, ×1, 31.18, +12.6, left the framework
Zn Mg Fe Ag Zn Mg Ag Fe, ×1, 30.93, +6.0, left the framework
Zn Mg Fe Ag Mg Ag Fe Zn, ×1, 31.26, +9.8, left the framework
Ag Fe Fe Mg Mg Ag Zn Zn, ×1, 31.25, +12.5

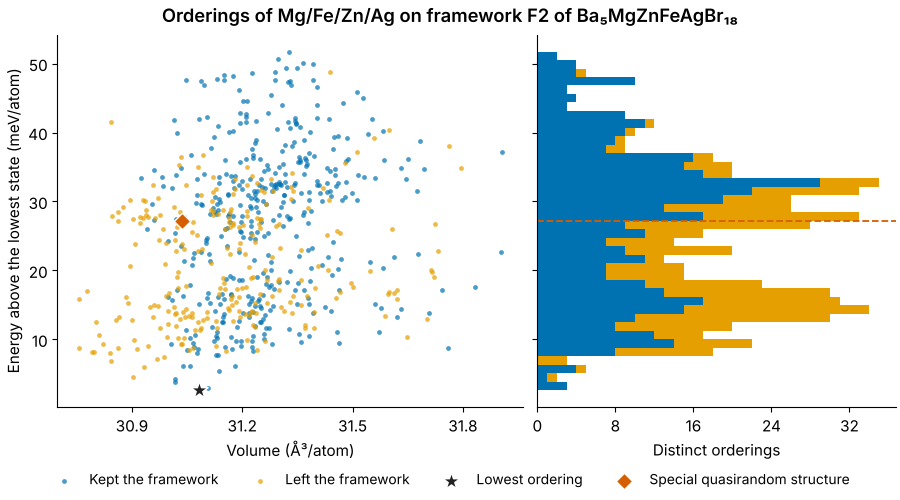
A sample of 651 orderings of Mg/Fe/Zn/Ag in the 54-atom cell of framework F2, weighted towards low energies, lies from +2.7 to +51.7 meV/atom once relaxed. The special quasirandom structure lies at +27.1. In 252 the atoms left the framework.
